# Powder patterns and thermal motion: Ta5Sb4As5Se8N18, polymorph F1

DFT here is VASP in r²SCAN+rVV10.

The nominal charges in Ta5Sb4As5Se8N18 are Ta +5, Sb +5, As +5, Se -2 and N -3.

The phonons here are calculated in the learned interatomic potential that was used for the structure search.

A powder pattern is how a laboratory would recognise the phase. The lines' places follow from the cell by Bragg's law, λ = 2d sin θ, and their strengths from the structure factor F = Σ f·exp(−2π² g·U·g)·exp(2πi g·r), summed over the atoms. Here g is the reciprocal vector of length 1/d, r an atom's place, U its tensor of mean square displacements, and f its scattering strength. For X-rays f starts at the atomic number and falls with sin θ/λ, and for neutrons it's a fixed length, which doesn't grow with the atomic number. Both come from standard tables for neutral, natural atoms. The wavelength is set to λ = 1.5406 Å (copper Kα₁) throughout.

Polymorph F1's values are those of ordering F1-1 (P1, 40 atoms) alone. It stands for 100% of the weight at 300 K, which is its own and that of any other orderings that weren't calculated and are assigned to it. It is periodic, so disorder among the sites isn't included.

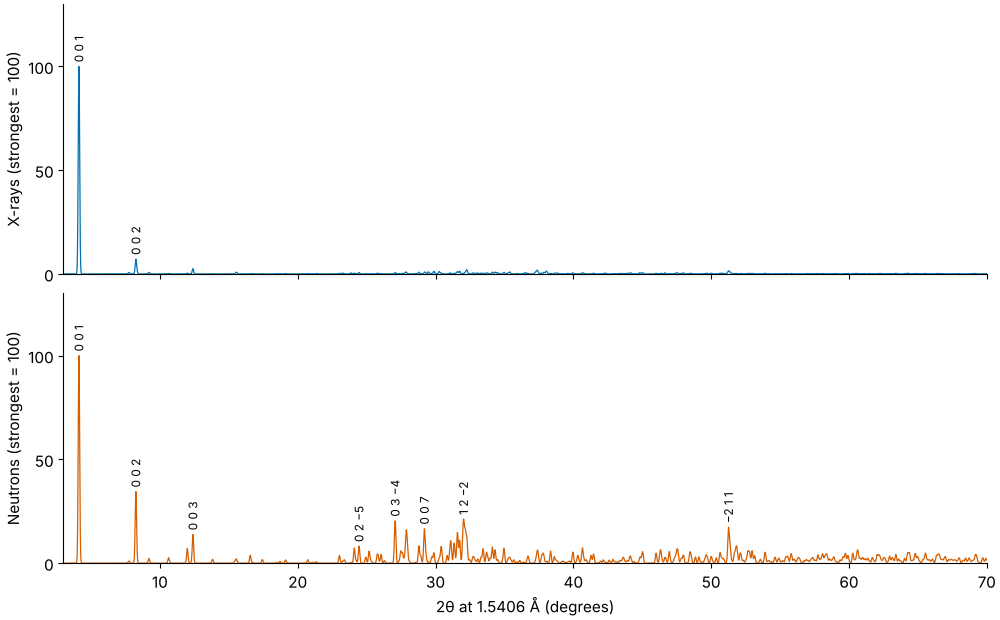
The calculated powder pattern of F1, for X-rays (top) and neutrons (bottom). Lines are given a full width of 0.12°, and some strong peaks are labelled, in the conventional cell of F1, by the reflection that adds the most at their top.

## Polymorph F1

DFT's static cell, in P1, has a = 3.563, b = 11.622 and c = 21.603 Å, with α = 96.2°, β = 93.7° and γ = 98.8°. No thermal expansion could be calculated for it, so that cell is used, and a warm sample's lines would shift.

Its harmonic phonons in the learned potential aren't all real as interpolated, so no thermal factors are applied, and the lines at high angles are too strong.

### The strongest X-ray line, worked through

For 0 0 1, d = 21.4049 Å, so 2θ = 4.12° and sin θ/λ = 0.0234 per Å. Each element's sum is over its atoms in the calculated cell of 40, and holds their phases.

| Element | f (electrons) | Sum, real part | Imaginary part |
| --- | --- | --- | --- |
| N | 6.95 | −9.940 | 0.269 |
| As | 32.82 | 3.356 | 1.670 |
| Se | 33.83 | 2.765 | −2.669 |
| Sb | 50.75 | 1.806 | 0.662 |
| Ta | 72.68 | 1.362 | −4.647 |

Adding f times each sum gives |F| = 469.0 electrons. The line's strength is |F|² times the number of equivalent reflections, 2, times the Lorentz and polarisation factor (1 + cos²2θ)/(sin²θ·cos θ) = 1541.3. Neutrons have the same form without the factor 1 + cos²2θ.

### Lines

From 2θ = 3.1° to 70°, 248 distinct reflections reach 1% of the strongest for X-rays or for neutrons. These are the 150 strongest. Reflections that overlap are listed apart.

| h k l | d (Å) | 2θ (°) | Equivalents | X-ray F (electrons) | X-ray strength (strongest = 100) | Neutron F (fm) | Neutron strength (strongest = 100) |
| --- | --- | --- | --- | --- | --- | --- | --- |
| 0 0 1 | 21.4049 | 4.12 | 2 | 469.0 | 100.0 | 46.7 | 100.0 |
| 0 0 2 | 10.7024 | 8.25 | 2 | 245.9 | 6.8 | 54.7 | 34.4 |
| 0 1 1 | 9.6016 | 9.20 | 2 | 91.9 | 0.8 | 15.7 | 2.3 |
| 0 1 −2 | 8.3141 | 10.63 | 2 | 61.2 | 0.3 | 19.3 | 2.6 |
| 0 1 2 | 7.3779 | 11.99 | 2 | 81.7 | 0.4 | 35.9 | 7.1 |
| 0 0 3 | 7.1350 | 12.40 | 2 | 226.9 | 2.6 | 51.9 | 13.8 |
| 0 1 −3 | 6.4014 | 13.82 | 2 | 42.1 | 0.1 | 21.2 | 1.9 |
| 0 2 0 | 5.7023 | 15.53 | 2 | 140.5 | 0.6 | 23.9 | 1.9 |
| 0 0 4 | 5.3512 | 16.55 | 2 | 39.5 | 0.0 | 33.2 | 3.2 |
| 0 1 5 | 3.8595 | 23.03 | 2 | 144.2 | 0.3 | 49.2 | 3.7 |
| 0 2 4 | 3.6890 | 24.11 | 2 | 177.1 | 0.4 | 72.1 | 7.3 |
| 0 2 −5 | 3.6380 | 24.45 | 2 | 234.2 | 0.7 | 77.7 | 8.2 |
| 0 0 6 | 3.5675 | 24.94 | 2 | 89.5 | 0.1 | 47.0 | 2.9 |
| 0 3 −3 | 3.5343 | 25.18 | 2 | 65.4 | 0.0 | 65.8 | 5.6 |
| 0 3 2 | 3.4548 | 25.77 | 2 | 170.3 | 0.3 | 52.1 | 3.3 |
| 1 −1 1 | 3.4448 | 25.84 | 2 | 120.7 | 0.2 | 45.4 | 2.5 |
| 1 0 −2 | 3.4187 | 26.04 | 2 | 111.6 | 0.1 | 49.1 | 2.9 |
| 0 1 6 | 3.2948 | 27.04 | 2 | 81.8 | 0.1 | 77.9 | 6.8 |
| 0 3 −4 | 3.2897 | 27.08 | 2 | 255.0 | 0.6 | 114.0 | 14.5 |
| 0 2 5 | 3.2431 | 27.48 | 2 | 50.3 | 0.0 | 71.3 | 5.5 |
| 1 −2 0 | 3.2292 | 27.60 | 2 | 101.6 | 0.1 | 60.6 | 4.0 |
| −1 1 3 | 3.2131 | 27.74 | 2 | 138.9 | 0.2 | 45.3 | 2.2 |
| 0 2 −6 | 3.2007 | 27.85 | 2 | 126.9 | 0.2 | 84.7 | 7.6 |
| −1 2 1 | 3.1970 | 27.88 | 2 | 98.8 | 0.1 | 75.6 | 6.0 |
| 1 −2 1 | 3.1891 | 27.95 | 2 | 118.3 | 0.1 | 83.4 | 7.3 |
| −1 2 2 | 3.0987 | 28.79 | 2 | 246.0 | 0.5 | 75.1 | 5.6 |
| 1 −1 3 | 3.0984 | 28.79 | 2 | 188.5 | 0.3 | 51.6 | 2.6 |
| 1 −2 2 | 3.0844 | 28.92 | 2 | 85.3 | 0.1 | 59.5 | 3.5 |
| 0 0 7 | 3.0578 | 29.18 | 2 | 190.4 | 0.3 | 114.5 | 12.7 |
| 1 1 −3 | 3.0560 | 29.20 | 2 | 93.2 | 0.1 | 57.2 | 3.2 |
| 0 1 −7 | 3.0457 | 29.30 | 2 | 151.6 | 0.2 | 59.3 | 3.4 |
| −1 1 4 | 3.0026 | 29.73 | 2 | 153.8 | 0.2 | 56.6 | 3.0 |
| 1 1 2 | 2.9880 | 29.88 | 2 | 395.2 | 1.3 | 73.2 | 5.0 |
| −1 2 3 | 2.9511 | 30.26 | 2 | 389.1 | 1.2 | 51.4 | 2.4 |
| 0 3 4 | 2.9382 | 30.40 | 2 | 240.7 | 0.4 | 86.6 | 6.7 |
| 1 −2 3 | 2.9327 | 30.46 | 2 | 70.3 | 0.0 | 50.4 | 2.3 |
| 1 1 −4 | 2.8966 | 30.84 | 2 | 67.4 | 0.0 | 65.2 | 3.7 |
| 1 −1 4 | 2.8788 | 31.04 | 2 | 267.0 | 0.5 | 75.4 | 4.9 |
| 0 2 6 | 2.8743 | 31.09 | 2 | 55.9 | 0.0 | 52.6 | 2.4 |
| 0 4 −1 | 2.8713 | 31.12 | 2 | 90.2 | 0.1 | 80.4 | 5.5 |
| 0 4 0 | 2.8511 | 31.35 | 2 | 206.0 | 0.3 | 106.3 | 9.6 |
| 1 0 −5 | 2.8305 | 31.58 | 2 | 285.2 | 0.6 | 95.3 | 7.6 |
| 1 0 4 | 2.8294 | 31.60 | 2 | 286.4 | 0.6 | 92.1 | 7.1 |
| 1 2 −1 | 2.8163 | 31.75 | 2 | 233.9 | 0.4 | 82.8 | 5.7 |
| 1 1 3 | 2.8162 | 31.75 | 2 | 296.1 | 0.6 | 78.9 | 5.1 |
| 1 −3 1 | 2.7978 | 31.96 | 2 | 91.3 | 0.1 | 67.1 | 3.7 |
| 1 2 0 | 2.7947 | 32.00 | 2 | 97.2 | 0.1 | 103.9 | 8.8 |
| 1 2 −2 | 2.7899 | 32.06 | 2 | 163.4 | 0.2 | 126.9 | 13.1 |
| 0 4 1 | 2.7831 | 32.14 | 2 | 91.1 | 0.1 | 66.8 | 3.6 |
| −1 3 1 | 2.7818 | 32.15 | 2 | 96.8 | 0.1 | 66.8 | 3.6 |
| −1 1 5 | 2.7805 | 32.17 | 2 | 273.8 | 0.5 | 88.4 | 6.3 |
| −1 2 4 | 2.7750 | 32.23 | 2 | 232.0 | 0.4 | 62.1 | 3.1 |
| 0 3 −6 | 2.7714 | 32.28 | 2 | 489.2 | 1.6 | 107.4 | 9.2 |
| 1 −3 2 | 2.7362 | 32.70 | 2 | 264.4 | 0.5 | 58.4 | 2.7 |
| 1 2 1 | 2.7281 | 32.80 | 2 | 186.8 | 0.2 | 56.2 | 2.5 |
| −1 3 2 | 2.7066 | 33.07 | 2 | 282.4 | 0.5 | 51.2 | 2.0 |
| 0 3 5 | 2.6880 | 33.31 | 2 | 256.6 | 0.4 | 61.6 | 2.9 |
| 0 4 2 | 2.6769 | 33.45 | 2 | 193.2 | 0.2 | 64.1 | 3.1 |
| 0 1 −8 | 2.6768 | 33.45 | 2 | 154.8 | 0.2 | 64.1 | 3.1 |
| 1 −1 5 | 2.6582 | 33.69 | 2 | 275.5 | 0.5 | 80.9 | 4.8 |
| 0 4 −4 | 2.6507 | 33.79 | 2 | 214.3 | 0.3 | 56.9 | 2.4 |
| 1 −3 3 | 2.6375 | 33.96 | 2 | 102.0 | 0.1 | 56.5 | 2.3 |
| 1 2 2 | 2.6256 | 34.12 | 2 | 387.4 | 0.9 | 102.2 | 7.5 |
| 1 0 −6 | 2.6115 | 34.31 | 2 | 267.1 | 0.4 | 67.8 | 3.3 |
| 1 0 5 | 2.6104 | 34.33 | 2 | 283.1 | 0.5 | 65.2 | 3.0 |
| −1 3 3 | 2.5980 | 34.49 | 2 | 350.5 | 0.7 | 50.2 | 1.8 |
| −1 1 6 | 2.5638 | 34.97 | 2 | 357.8 | 0.7 | 99.6 | 6.9 |
| 0 3 −7 | 2.5347 | 35.38 | 2 | 399.4 | 0.9 | 54.6 | 2.0 |
| 1 −1 6 | 2.4489 | 36.67 | 2 | 247.1 | 0.3 | 55.4 | 1.9 |
| 1 1 5 | 2.4445 | 36.74 | 2 | 90.9 | 0.0 | 61.1 | 2.4 |
| 1 0 6 | 2.4046 | 37.37 | 2 | 406.3 | 0.8 | 65.8 | 2.6 |
| 0 4 4 | 2.4004 | 37.44 | 2 | 369.4 | 0.7 | 78.6 | 3.8 |
| 0 0 9 | 2.3783 | 37.80 | 2 | 76.9 | 0.0 | 61.2 | 2.2 |
| 1 −3 5 | 2.3756 | 37.84 | 2 | 92.9 | 0.0 | 68.5 | 2.8 |
| 1 2 −6 | 2.3457 | 38.34 | 2 | 75.2 | 0.0 | 58.2 | 2.0 |
| 1 3 1 | 2.3452 | 38.35 | 2 | 181.6 | 0.2 | 78.8 | 3.6 |
| −1 4 2 | 2.3297 | 38.62 | 2 | 193.3 | 0.2 | 73.3 | 3.1 |
| −1 4 3 | 2.2538 | 39.97 | 2 | 99.4 | 0.0 | 63.7 | 2.2 |
| 1 −4 4 | 2.2351 | 40.32 | 2 | 117.4 | 0.1 | 73.5 | 2.9 |
| 1 0 −8 | 2.2175 | 40.65 | 2 | 229.2 | 0.2 | 69.3 | 2.5 |
| 1 3 −5 | 2.2169 | 40.67 | 2 | 161.2 | 0.1 | 59.1 | 1.8 |
| −1 3 6 | 2.1859 | 41.27 | 2 | 149.6 | 0.1 | 61.6 | 1.9 |
| 1 3 3 | 2.1847 | 41.29 | 2 | 42.7 | 0.0 | 59.8 | 1.8 |
| 1 1 −8 | 2.1756 | 41.47 | 2 | 281.4 | 0.3 | 88.3 | 4.0 |
| 1 −2 8 | 2.0519 | 44.10 | 2 | 312.9 | 0.3 | 77.7 | 2.7 |
| −1 5 2 | 2.0106 | 45.05 | 2 | 338.8 | 0.4 | 83.3 | 3.0 |
| 1 4 2 | 1.9714 | 46.00 | 2 | 275.6 | 0.2 | 89.9 | 3.4 |
| 1 −3 8 | 1.9607 | 46.27 | 2 | 196.3 | 0.1 | 76.7 | 2.5 |
| −1 4 6 | 1.9577 | 46.34 | 2 | 129.5 | 0.1 | 77.8 | 2.5 |
| −1 5 3 | 1.9576 | 46.35 | 2 | 208.3 | 0.1 | 68.3 | 2.0 |
| 1 2 −9 | 1.9334 | 46.96 | 2 | 206.4 | 0.1 | 112.1 | 5.1 |
| −1 3 8 | 1.9179 | 47.36 | 2 | 186.0 | 0.1 | 71.7 | 2.1 |
| 0 6 −1 | 1.9135 | 47.48 | 2 | 296.6 | 0.3 | 72.4 | 2.1 |
| 0 6 −2 | 1.9111 | 47.54 | 2 | 234.0 | 0.2 | 82.1 | 2.7 |
| 1 −5 5 | 1.9091 | 47.59 | 2 | 248.3 | 0.2 | 84.7 | 2.9 |
| 0 6 0 | 1.9008 | 47.81 | 2 | 300.0 | 0.3 | 70.9 | 2.0 |
| 1 4 −6 | 1.8954 | 47.96 | 2 | 265.2 | 0.2 | 69.5 | 1.9 |
| 0 6 −3 | 1.8937 | 48.00 | 2 | 362.4 | 0.4 | 68.1 | 1.8 |
| 1 3 6 | 1.8771 | 48.46 | 2 | 200.9 | 0.1 | 106.0 | 4.3 |
| 0 6 1 | 1.8737 | 48.55 | 2 | 325.8 | 0.3 | 88.0 | 3.0 |
| 0 6 −4 | 1.8625 | 48.86 | 2 | 203.9 | 0.1 | 87.7 | 2.9 |
| −1 4 7 | 1.8537 | 49.11 | 2 | 171.2 | 0.1 | 88.8 | 3.0 |
| 1 −3 9 | 1.8365 | 49.60 | 2 | 102.6 | 0.0 | 70.5 | 1.9 |
| 0 6 2 | 1.8342 | 49.66 | 2 | 338.9 | 0.3 | 85.1 | 2.7 |
| 1 3 −9 | 1.8101 | 50.37 | 2 | 217.3 | 0.1 | 80.0 | 2.3 |
| 1 5 −2 | 1.8013 | 50.63 | 2 | 266.3 | 0.2 | 83.4 | 2.5 |
| 1 −6 1 | 1.8010 | 50.65 | 2 | 246.3 | 0.2 | 77.5 | 2.2 |
| −1 3 9 | 1.7969 | 50.77 | 2 | 286.2 | 0.2 | 73.7 | 1.9 |
| −2 1 1 | 1.7810 | 51.25 | 2 | 737.0 | 1.3 | 212.1 | 15.9 |
| 2 −1 0 | 1.7776 | 51.36 | 2 | 521.0 | 0.7 | 138.5 | 6.7 |
| 0 6 −6 | 1.7672 | 51.68 | 2 | 193.7 | 0.1 | 103.7 | 3.7 |
| 1 0 10 | 1.7639 | 51.79 | 2 | 200.5 | 0.1 | 91.2 | 2.9 |
| 2 −1 1 | 1.7621 | 51.85 | 2 | 192.2 | 0.1 | 106.6 | 3.9 |
| 2 0 −1 | 1.7605 | 51.90 | 2 | 94.9 | 0.0 | 79.9 | 2.2 |
| −1 1 11 | 1.7366 | 52.66 | 2 | 213.4 | 0.1 | 104.8 | 3.7 |
| 1 5 −5 | 1.7334 | 52.77 | 2 | 311.5 | 0.2 | 114.6 | 4.4 |
| 0 6 4 | 1.7274 | 52.97 | 2 | 363.9 | 0.3 | 128.7 | 5.5 |
| 1 −3 10 | 1.7220 | 53.14 | 2 | 195.6 | 0.1 | 92.8 | 2.9 |
| 1 −6 5 | 1.6999 | 53.89 | 2 | 272.7 | 0.2 | 81.3 | 2.1 |
| 1 2 −11 | 1.6987 | 53.93 | 2 | 237.5 | 0.1 | 82.8 | 2.2 |
| 1 3 8 | 1.6779 | 54.65 | 2 | 258.8 | 0.1 | 79.1 | 2.0 |
| −1 4 9 | 1.6568 | 55.41 | 2 | 266.0 | 0.1 | 85.5 | 2.3 |
| 0 3 11 | 1.6541 | 55.51 | 2 | 206.9 | 0.1 | 77.0 | 1.8 |
| 1 0 −12 | 1.6458 | 55.81 | 2 | 185.6 | 0.1 | 91.0 | 2.5 |
| 0 7 −3 | 1.6311 | 56.36 | 2 | 205.2 | 0.1 | 75.9 | 1.7 |
| 1 2 −12 | 1.5960 | 57.72 | 2 | 277.2 | 0.1 | 80.3 | 1.9 |
| 2 −4 2 | 1.5946 | 57.77 | 2 | 85.7 | 0.0 | 77.1 | 1.7 |
| 1 3 9 | 1.5863 | 58.10 | 2 | 243.8 | 0.1 | 79.6 | 1.8 |
| 1 5 5 | 1.5742 | 58.59 | 2 | 63.5 | 0.0 | 79.4 | 1.8 |
| −1 4 10 | 1.5666 | 58.91 | 2 | 229.2 | 0.1 | 85.4 | 2.1 |
| 2 −1 6 | 1.5513 | 59.54 | 2 | 115.5 | 0.0 | 84.3 | 2.0 |
| 2 1 −7 | 1.5467 | 59.74 | 2 | 99.0 | 0.0 | 82.2 | 1.9 |
| 1 −7 4 | 1.5466 | 59.74 | 2 | 208.3 | 0.1 | 80.9 | 1.8 |
| 1 4 8 | 1.5342 | 60.28 | 2 | 222.1 | 0.1 | 101.4 | 2.8 |
| −2 1 8 | 1.5270 | 60.59 | 2 | 142.2 | 0.0 | 113.4 | 3.5 |
| 1 −3 12 | 1.5218 | 60.82 | 2 | 203.5 | 0.1 | 86.3 | 2.0 |
| 1 2 −13 | 1.5024 | 61.69 | 2 | 203.4 | 0.1 | 86.1 | 2.0 |
| 2 2 −7 | 1.4902 | 62.25 | 2 | 391.5 | 0.2 | 90.6 | 2.1 |
| 1 −6 9 | 1.4848 | 62.50 | 2 | 151.0 | 0.0 | 92.5 | 2.2 |
| 2 −5 3 | 1.4827 | 62.60 | 2 | 172.1 | 0.0 | 83.2 | 1.8 |
| 2 −4 6 | 1.4664 | 63.38 | 2 | 358.9 | 0.2 | 99.2 | 2.5 |
| 1 4 9 | 1.4617 | 63.60 | 2 | 177.9 | 0.0 | 84.2 | 1.8 |
| 1 −7 7 | 1.4492 | 64.22 | 2 | 271.5 | 0.1 | 84.0 | 1.8 |
| −1 5 10 | 1.4458 | 64.39 | 2 | 176.9 | 0.0 | 99.7 | 2.5 |
| 2 3 3 | 1.4376 | 64.80 | 2 | 311.4 | 0.1 | 103.8 | 2.6 |
| 0 8 −1 | 1.4338 | 64.99 | 2 | 143.6 | 0.0 | 86.6 | 1.8 |
| 2 −4 7 | 1.4229 | 65.55 | 2 | 256.9 | 0.1 | 112.2 | 3.0 |
| 0 1 15 | 1.3956 | 67.00 | 2 | 128.6 | 0.0 | 93.3 | 2.0 |
| 1 −7 9 | 1.3649 | 68.71 | 2 | 247.7 | 0.1 | 92.5 | 1.9 |
| 1 3 12 | 1.3481 | 69.70 | 2 | 224.1 | 0.1 | 87.9 | 1.7 |

## Limits

Texture, absorption, anomalous scattering and diffuse scattering are left out. No thermal factors or expansion could be calculated for F1, since too many of its interpolated phonons in the learned potential are imaginary. Each ordering is periodic, so lines that come only from its order would be weaker, broader or absent in a disordered sample.


DFT did not finish relaxing F1, so its peaks' angles, and their shifts in the learned potential's cell, are for a cell that isn't
  at DFT's minimum.